# Isotope shifts of the vibrations: Sr3Y13Al4, polymorph F1

Sr3Y13Al4 is treated as an alloy, with no charges.

## Ordering F1-1 (C2/m)

It stands for 95% of the polymorph at 300 K. Its modes are its own, so what follows isn't averaged with other orderings.

The modes are from r²SCAN+rVV10, in our DFT code. The log of the vibrations tells of the occupations.

Changing an isotope changes the masses and leaves the force constants alone, so the shifts show which atoms each line belongs to. The dynamical matrix was built again from the force constants that were calculated for the vibrations at Γ, with each of the elements below in turn given another mass, and modes were paired by the overlap of their eigenvectors. A star marks a pair whose squared overlap is under 0.7, where the new mass mixes neighbouring modes and the shift means little. The masses are physical constants.

| Element | Usual mass (amu) | Substituted mass (amu) |
| --- | --- | --- |
| Sr | 87.620 | 85.909 |

| cm⁻¹ | Symmetry | Sr's share (%), and shift with ⁸⁶Sr (cm⁻¹) |
| --- | --- | --- |
| 27.5 | Bg | 22, 0.06 |
| 28.8 | Ag | 4, 0.01 |
| 32.1 | Au | 85, 0.27 |
| 34.2 | Bu | 50, 0.17 |
| 43.7 | Au | 71, 0.30 |
| 44.2 | Ag | 10, 0.04 |
| 51.2 | Bu | 54, 0.27 |
| 52.7 | Bu | 33, 0.17 |
| 55.6 | Bg | 68, 0.38 |
| 59.5 | Au | 19, 0.11 |
| 60.0 | Ag | 6, 0.03 |
| 71.5 | Au | 4, 0.03 |
| 72.6 | Bg | 1, 0.01 |
| 73.8 | Bu | 63, 0.46 |
| 77.7 | Ag | 43, 0.32 |
| 77.8 | Bg | 7, 0.05 |
| 77.9 | Au | 1, 0.01 |
| 79.8 | Bu | 4, 0.03 |
| 84.0 | Ag | 16, 0.14 |
| 86.4 | Au | 4, 0.03 |
| 86.5 | Ag | 59, 0.50 |
| 87.6 | Bu | 15, 0.13 |
| 92.4 | Bu | 28, 0.27 |
| 95.5 | Bu | 4, 0.04 |
| 95.8 | Bg | 2, 0.02 |
| 99.2 | Ag | 14, 0.14 |
| 110.8 | Ag | 27, 0.30 |
| 110.9 | Bu | 11, 0.12 |
| 116.2 | Bu | 61, 0.68 |
| 119.5 | Ag | 13, 0.16 |
| 124.5 | Au | 0, 0.00 |
| 124.7 | Bu | 29, 0.38 |
| 129.2 | Ag | 0, 0.00 |
| 130.5 | Bu | 3, 0.03 |
| 132.2 | Bg | 0, 0.00 |
| 132.6 | Bu | 6, 0.08 |
| 134.9 | Ag | 4, 0.05 |
| 137.0 | Ag | 2, 0.02 |
| 139.3 | Bu | 1, 0.02 |
| 139.6 | Au | 0, 0.00 |
| 146.1 | Bg | 0, 0.00 |
| 150.2 | Bu | 0, 0.00 |
| 154.1 | Ag | 2, 0.03 |
| 162.3 | Bu | 2, 0.03 |
| 172.9 | Ag | 1, 0.02 |
| 189.2 | Ag | 0, 0.00 |
| 196.3 | Bu | 0, 0.00 |
| 204.8 | Ag | 0, 0.00 |
| 207.2 | Bu | 0, 0.00 |
| 233.2 | Bg | 0, 0.00 |
| 233.8 | Au | 0, 0.00 |
| 235.1 | Au | 0, 0.00 |
| 235.4 | Bg | 0, 0.00 |
| 236.5 | Bu | 0, 0.00 |
| 236.8 | Ag | 0, 0.00 |
| 237.9 | Bu | 0, 0.00 |
| 239.7 | Ag | 0, 0.00 |

For a small change of mass, or a mode that the element dominates, and unless the mode mixes with a near one of its own symmetry, a shift is close to ω[√(1 − s(1 − m/m′)) − 1], where m and m′ are the two masses and s is the element's share of the kinetic energy. That is exact for a diatomic molecule, and for any mode to first order in the change of mass. For the mode at 116 cm⁻¹ (Bu) with ⁸⁶Sr that is 116.2 × [√(1 − 0.614 × -0.0199) − 1] = 0.71 cm⁻¹, against 0.68 from the whole matrix. The shifts are harmonic, and leave out the change of volume and the disorder of a mixture of isotopes.

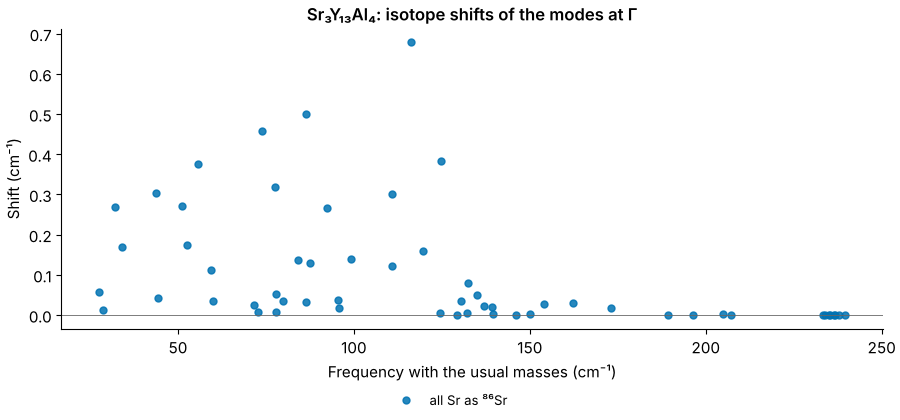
How far each real mode at Γ of ordering F1-1 (C2/m) moves when all atoms of one element are given another isotope's mass.
